# The statistical mechanics of RbMgAuBr4

The nominal charges in RbMgAuBr4 are Rb +1, Mg +2, Au +1 and Br -1. This works out the orderings within each of its polymorphs, which polymorph is lowest at each temperature, and whether it would split into other compounds. These energies come from a learned interatomic potential, not from DFT, and are for static structures at zero pressure. Heights are in meV per atom above the lowest state that the search found. A structure is given by its space group, its conventional cell in Å and degrees, and one atom of each site, with its Wyckoff position and fractional coordinates. Wave vectors and meshes refer to the primitive cell that was calculated, which isn't always the one printed. An atom's neighbours are those within 1.2 times the distance of its nearest, with each distance scaled by the two atoms' covalent radii, and any within the sum of those radii.

## Exchanges

The energy in eV to exchange two atoms and relax, from the cheapest to the dearest exchange tried:
In S1, in a cell of 56 atoms: Mg with Rb, 1.33 to 2.42; Mg with Au, 1.22 to 1.81; Rb with Au, 1.01 to 1.94.
In S2, in a cell of 56 atoms: Mg with Rb, 1.07 to 1.96; Mg with Au, 1.27 to 1.67; Rb with Au, 1.02 to 1.85.
In S3, in a cell of 56 atoms: Mg with Rb, 1.55 to 2.45; Mg with Au, 1.76 to 2.13; Rb with Au, 0.45 to 2.10.
In S4, in a cell of 56 atoms: Mg with Rb, 1.36 to 2.03; Mg with Au, 1.41 to 2.30; Rb with Au, 0.14 to 1.39.
In S5, in a cell of 56 atoms: Mg with Rb, 1.17 to 2.16; Mg with Au, 0.95 to 2.05; Rb with Au, 0.17 to 1.40.
In S6, in a cell of 56 atoms: Mg with Rb, 1.15 to 1.84; Mg with Au, 1.25 to 1.88; Rb with Au, 0.51 to 1.69.
In S7, in a cell of 56 atoms: Mg with Rb, 1.50 to 1.98; Mg with Au, 1.54 to 2.17; Rb with Au, 0.91 to 1.91.
In S8, in a cell of 56 atoms: Mg with Rb, 1.47 to 2.13; Mg with Au, 0.93 to 1.54; Rb with Au, 0.98 to 1.77.
In S9, in a cell of 56 atoms: Mg with Rb, 1.41 to 2.13; Mg with Au, 1.06 to 1.55; Rb with Au, 0.82 to 1.90.
In S10, in a cell of 28 atoms: Mg with Rb, 1.03 to 1.73; Mg with Au, 0.77 to 1.63; Rb with Au, 0.77 to 1.04.
In S11, in a cell of 56 atoms: Mg with Rb, 1.41 to 2.50; Mg with Au, 1.34 to 2.11; Rb with Au, 0.89 to 1.99.
In S12, in a cell of 56 atoms: Mg with Rb, 1.01 to 1.84; Mg with Au, 1.27 to 1.89; Rb with Au, 0.80 to 1.46.

## Competing phases

156 phases of these elements were relaxed in the same potential. They are known or predicted structures, some with an element swapped. The lowest mixture of them with the composition RbMgAuBr4, by shares of the atoms, with formation energies in eV per atom:
0.2857 of RbAuBr4 (P21/c), -0.8219
0.0952 of Au (Fm-3m), 0.0000
0.4762 of RbMgBr3 (C2/m), -1.8849
0.1429 of MgBr2 (R-3m), -1.7650
The mixture's formation energy is -1.3846 and that of the lowest state of RbMgAuBr4 is -1.3250 eV per atom, so the crystal lies 59.5 meV/atom above the mixture at 0 K, without zero-point energy. At 0 K in this potential, RbMgAuBr4 is unstable against decomposition into RbAuBr4, Au, RbMgBr3 and MgBr2. A competing phase that the list lacks would raise that height.

Other phases, with the space group that each started in, its formation energy in eV per atom and its height in meV per atom above that mixture's plane:
MgBr2 (P-3m1) -1.765, 0
RbAuBr4 (C2/c) -0.821, 0
RbAuBr4 (P21/c) -0.819, +3
Au (P63/mmc) 0.009, +8
Au (Cmcm) 0.009, +8
RbMgBr3 (P63/mmc) -1.875, +10
RbAuBr3 (C2/m) -0.916, +17
MgBr2 (Pnma) -1.742, +23
Rb2MgBr4 (I4/mmm) -1.913, +23
Rb3Au3Br8 (C2/c) -0.954, +26
Rb4MgBr6 (R-3c) -1.956, +27
Rb2MgBr4 (P21/c) -1.907, +29
Rb2Mg3Br8 (C2/m) -1.828, +29
RbAuBr3 (I4/mmm) -0.901, +32
Rb3MgBr5 (I4/mcm) -1.932, +33
Rb3Au2Br11 (P21/c) -0.874, +34
Rb2MgBr4 (Pnma) -1.902, +34
Rb2MgBr4 (Pna21) -1.902, +34
RbBr (Fm-3m) -2.004, +61
Rb6MgBr8 (Fm-3m) -1.942, +63
Rb2AuBr5 (I4mm) -1.065, +67
Rb3AuBr6 (P21/c) -1.247, +72
RbBr (Pm-3m) -1.986, +79
Rb2AuBr4 (P4/mmm) -1.177, +79
RbAuBr3 (Pm-3m) -0.853, +79
RbAuBr6 (P-1) -0.601, +82
AuBr3 (P21/c) -0.108, +92
AuBr (P42/ncm) -0.037, +97
AuBr3 (P21/c) -0.103, +97
AuBr2 (P-1) -0.077, +102
Rb2AuBr7 (I4/mmm) -0.854, +106
AuBr (I41/amd) -0.024, +110
RbBr3 (Pnma) -1.035, +131
AuBr2 (C2/m) -0.019, +159
RbBr4 (P1) -0.793, +193
AuBr5 (P-1) -0.023, +200
MgBr6 (P-1) -0.695, +214
RbBr2 (I4/mmm) -1.244, +221
RbBr7 (Cmcm) -0.476, +240
Br2 (Cmce) 0.000, +267
MgAu11 (Cmmm) -0.124, +273
MgAu10 (C2/m) -0.137, +296
Br2 (Fddd) 0.056, +323
MgAu8 (C2/m) -0.166, +363
Rb6AuBr5 (C2/m) -1.678, +364
Rb2Au17 (R-3m) -0.004, +403
MgAu7 (I4/mmm) -0.188, +408
Rb5AuBr4 (I4/mmm) -1.614, +424
MgAu7 (Fm-3m) -0.164, +431
Rb6Br5 (C2/m) -1.783, +446
MgAu6 (C2/m) -0.213, +467
Br2 (Immm) 0.234, +501
Mg2Au13 (P-1) -0.126, +509
Rb4AuBr3 (Cmmm) -1.516, +515
MgAu5 (Cmmm) -0.247, +546
RbAu5 (P6/mmm) -0.091, +553
MgAu5 (P-62m) -0.229, +564
MgAu5 (R32) -0.225, +569
Mg2Au9 (C2/m) -0.272, +594
Mg3Au13 (P4mm) -0.275, +617
Rb4Br3 (R-3m) -1.692, +630
MgAu4 (I4/m) -0.294, +658
Rb3AuBr2 (Immm) -1.354, +666
Mg3Au10 (P63/m) -0.338, +760
Rb2Au7 (R-3m) -0.091, +768
Mg13Au41 (P63/mcm) -0.356, +790
MgAu3 (Cmcm) -0.368, +822
MgAu3 (P63/mmc) -0.363, +828
MgAu3 (I4/mmm) -0.362, +829
RbAu3 (C2/m) -0.087, +878
Mg3Au8 (C2/m) -0.382, +917
Rb2AuBr (Cmcm) -1.050, +948
Mg2Au5 (C2/c) -0.352, +1008
Br2 (Pm-3m) 0.758, +1025
Rb3Au7 (Cmmm) -0.133, +1026
Mg3Au7 (C2/m) -0.388, +1040
MgAu2 (Cmcm) -0.421, +1166
RbAu2 (P63/mmc) -0.111, +1176
MgAu2 (C2/c) -0.406, +1181
MgAu2 (I4/mmm) -0.404, +1182
RbAu2 (C2/m) -0.071, +1216
Rb3Au2Br (I4/mmm) -0.711, +1265
Rb5Au2Br2 (Cmce) -0.919, +1286
Mg3Au5 (Cmmm) -0.443, +1342
Mg3Au5 (P4/mmm) -0.440, +1345
Rb2Au3 (Immm) -0.158, +1387
Rb2Au3 (Cmce) -0.155, +1390
Rb4Au3Br (P2/c) -0.550, +1415
Mg2Au3 (I4/mmm) -0.463, +1441
Rb5Au4Br (Immm) -0.454, +1504
Rb3Au4 (Cmcm) -0.132, +1524
Mg3Au4 (R-3) -0.481, +1559
Mg3Au4 (I4/mmm) -0.480, +1560
Rb4Au2Br (R-3m) -0.598, +1648
Rb5Au6 (Cmmm) -0.100, +1656
Mg4Au5 (P63/mcm) -0.437, +1679
Mg5Au6 (C2/m) -0.424, +1740
RbAu (P63/mmc) -0.141, +1790
RbAu (Cmcm) -0.134, +1797
RbAu (Pm-3m) -0.123, +1808
MgAu (Pm-3m) -0.540, +1840
Rb8Au5Br (I-4) -0.356, +1871
MgAu (Pnma) -0.487, +1894
MgAu (P213) -0.484, +1896
MgAu (P21/m) -0.477, +1903
Rb5Au4 (P21/c) -0.128, +2018
Rb5Au4 (C2/m) -0.117, +2029
Rb6Au5 (C2/m) -0.052, +2055
Mg6Au5 (C2/m) -0.489, +2107
Rb4Au3 (R-3m) -0.091, +2116
Mg5Au4 (P21/c) -0.449, +2195
Rb7Au5 (C2/m) -0.048, +2205
Rb3Au2 (I4/mmm) -0.090, +2227
Mg4Au3 (R-3m) -0.489, +2231
Rb5Au3 (P4/ncc) -0.103, +2311
Rb8Au5 (C2/m) -0.035, +2342
Mg3Au2 (P-3m1) -0.469, +2388
Rb7Au4 (P-6m2) -0.041, +2417
Mg3Au2 (R-3) -0.439, +2417
Mg5Au3 (I4/mcm) -0.472, +2504
Rb2Au (I4/mmm) -0.067, +2508
Rb2Au (I4/mcm) -0.047, +2528
Mg5Au3 (I4/mcm) -0.435, +2541
Rb7Au3 (P63mc) -0.040, +2664
Rb5Au2 (C2/c) -0.050, +2709
Mg2Au (Pnma) -0.450, +2724
Mg2Au (I4/mmm) -0.383, +2791
Rb3Au (Cmcm) -0.045, +2852
Mg7Au3 (P63mc) -0.359, +2973
Mg5Au2 (Ibam) -0.399, +3001
Mg5Au2 (C2/c) -0.392, +3009
Rb4Au (Cmmm) -0.023, +3067
Mg3Au (P-3c1) -0.384, +3187
Mg3Au (P63cm) -0.384, +3187
Mg3Au (P63/mmc) -0.369, +3202
Rb13Au2 (P-1) -0.015, +3332
Mg5Au (Cmcm) -0.196, +3772
Rb (Fm-3m) 0.000, +3863
Rb (I4/mmm) 0.000, +3863
Rb (Im-3m) 0.001, +3863
Rb (P-1) 0.001, +3864
Mg13Au2 (P-1) -0.137, +3989
RbMg13 (Fm-3c) 0.054, +4751
Mg (P63/mmc) 0.000, +4760
Mg (P63/mmc) 0.007, +4768
Mg (Im-3m) 0.030, +4790
Mg (I4/mmm) 0.030, +4790

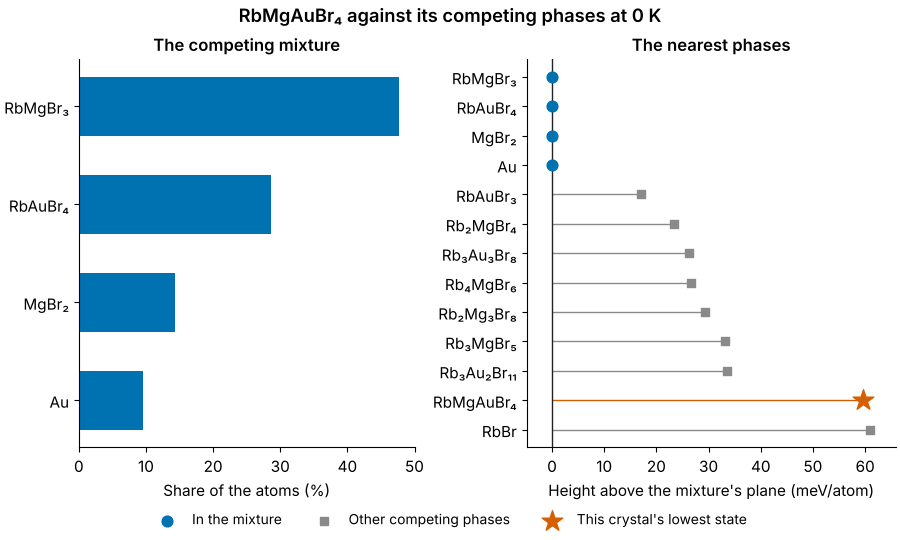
At 0 K the lowest state of RbMgAuBr4 lies 59.5 meV/atom above the lowest mixture of the competing phases that were tried, which by shares of the atoms is 48% RbMgBr3, 29% RbAuBr4, 14% MgBr2 and 10% Au. On the right, the lowest form of each nearby phase is set against a plane through the mixture's energies.

## The polymorphs against temperature

A polymorph is one ordered structure, or one framework with all its orderings, and states of nearly the same structure count as one. Its free energy is its static energy, with the free energy of its own orderings if it has any, plus harmonic vibrations, which for a framework are interpolated between those of up to three orderings. The symmetry copies of a framework's lowest ordering don't count as entropy in it. Polymorphs don't mix: at each temperature the crystal takes the one of lowest free energy. The harmonic estimate flatters floppy frameworks, above all when hot, and knows nothing of melting. Orderings are worked out for only a few frameworks at most, so any other polymorph has no entropy of mixing, and its free energy is an upper bound.

The polymorphs in order of free energy at 300 K, with the space group (at a tolerance of its own, so it can differ from the other tables') and the volume in Å³/atom of the lowest state, and the energy in meV per atom above the products: static, and then the free energy at 100, 300, 600 and 900 K:
S1, P21, 29.71: +59.5; +57.9, +55.0, +53.5, +82.2
S2, P-1, 29.46: +59.6; +58.4, +56.2, +55.8, +85.7
S3, P1, 29.60: +60.1; +58.9, +56.8, +56.4, +86.3
S10, P-1, 30.88: +62.3; +60.5, +57.0, +54.7, +82.7
S6, P1, 29.75: +62.0; +60.3, +57.2, +55.4, +83.9
S9, P21, 29.56: +62.2; +60.5, +57.4, +55.6, +84.0
S4, P-1, 29.70: +61.6; +60.1, +57.5, +56.5, +85.7
S12, P1, 29.79: +62.5; +60.7, +57.6, +55.8, +84.2
S13, P1, 29.66: +62.5; +60.8, +57.7, +55.8, +84.1
S11, P1, 30.06: +62.3; +60.6, +57.7, +56.1, +84.7
S8, P21, 29.37: +62.1; +60.5, +57.8, +56.3, +85.2
S7, P1, 29.67: +62.0; +60.8, +58.7, +58.3, +88.2
S5, P1, 29.68: +61.7; +60.6, +58.9, +59.0, +89.4
S167, P21/m, 30.86: +70.9; +67.3, +60.1, +52.1, +74.4 (soft modes, so its free energy is rough)
S165, P21/m, 30.65: +70.9; +67.8, +61.5, +54.9, +78.6 (soft modes, so its free energy is rough)
S182, Pmc21, 30.70: +71.3; +68.2, +61.7, +55.0, +78.6 (soft modes, so its free energy is rough)
S194, P21/m, 30.70: +71.7; +68.5, +61.9, +55.0, +78.3 (soft modes, so its free energy is rough)
S244, P21/c, 31.21: +73.0; +69.3, +62.0, +53.8, +75.9 (soft modes, so its free energy is rough)
S250, Pm, 30.80: +73.2; +70.0, +63.3, +56.2, +79.4 (soft modes, so its free energy is rough)
S266, Pm, 30.83: +73.6; +70.3, +63.7, +56.7, +80.0 (soft modes, so its free energy is rough)
S272, P1, 30.82: +73.7; +70.5, +64.0, +57.2, +80.7 (soft modes, so its free energy is rough)
S310, P21/m, 30.94: +74.5; +71.1, +64.1, +56.6, +79.4 (soft modes, so its free energy is rough)
S359, Pm, 30.81: +75.6; +72.1, +65.0, +57.2, +79.6 (soft modes, so its free energy is rough)
S393, Pm, 30.83: +76.1; +72.5, +65.3, +57.4, +79.8 (soft modes, so its free energy is rough)
S147, C2, 32.59: +70.3; +68.5, +65.4, +63.5, +91.9
S400, P-1, 30.83: +76.3; +72.8, +65.7, +58.0, +80.5 (soft modes, so its free energy is rough)

Would RbMgAuBr4 split into other compounds? At each temperature in K, its lowest polymorph, that polymorph's free energy in meV per atom above the products', so that it splits where this is positive, and the reaction:
0 (static): S1, +59.5; 3 RbMgAuBr4 → RbAuBr4 + 2 Au + 2 RbMgBr3 + MgBr2
100: S1, +57.9; 3 RbMgAuBr4 → RbAuBr4 + 2 Au + 2 RbMgBr3 + MgBr2
200: S1, +56.5; 3 RbMgAuBr4 → RbAuBr4 + 2 Au + 2 RbMgBr3 + MgBr2
300: S1, +55.0; 3 RbMgAuBr4 → RbAuBr4 + 2 Au + 2 RbMgBr3 + MgBr2
450: S1, +52.8; 3 RbMgAuBr4 → RbAuBr4 + 2 Au + 2 RbMgBr3 + MgBr2
600: S167, +52.1; 2 RbMgAuBr4 → 2 Au + 2 RbMgBr3 + Br2 (gas)
750: S167, +63.4; 2 RbMgAuBr4 → 2 Au + 2 RbMgBr3 + Br2 (gas)
900: S167, +74.4; 2 RbMgAuBr4 → 2 Au + 2 RbMgBr3 + Br2 (gas)

In this potential, at 100, 200, 300 and 450 K RbMgAuBr4 is unstable, and would split into Au, MgBr2, RbAuBr4 and RbMgBr3; at 600, 750 and 900 K it is unstable, and would split into Au, RbMgBr3 and Br2 gas. The products are the lowest mixture of the competing phases at each temperature, as ordered harmonic solids or ideal gases at 1 bar. There are no liquids, so a temperature at which a gas appears is rough. They form no solid solutions, which flatters a hot crystal. Nothing here says how fast it would split. Among the products at 0 K, RbMgBr3 and MgBr2 came from a known structure with an element swapped.

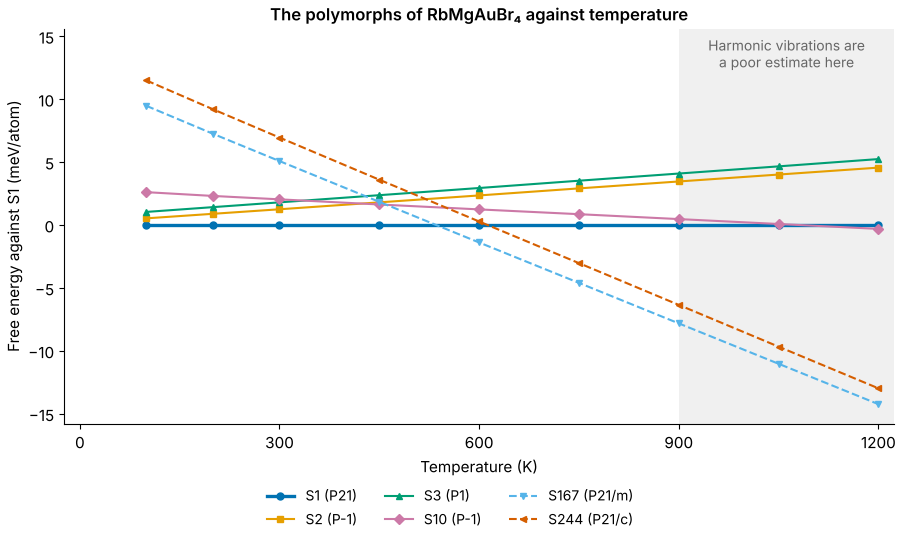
The free energies of the 6 polymorphs that come nearest to the lowest at some temperature up to 900 K, each with harmonic vibrations and any orderings of its own. The lowest is S1 from 100 to 450 K and S167 from 600 to 900 K. The next is S2 at 300 K, 1.2 meV/atom higher, and S244 at 900 K, 1.5 meV/atom higher. Dashed lines are rough: S167 and S244 owe much to soft modes, where the harmonic estimate is poor.

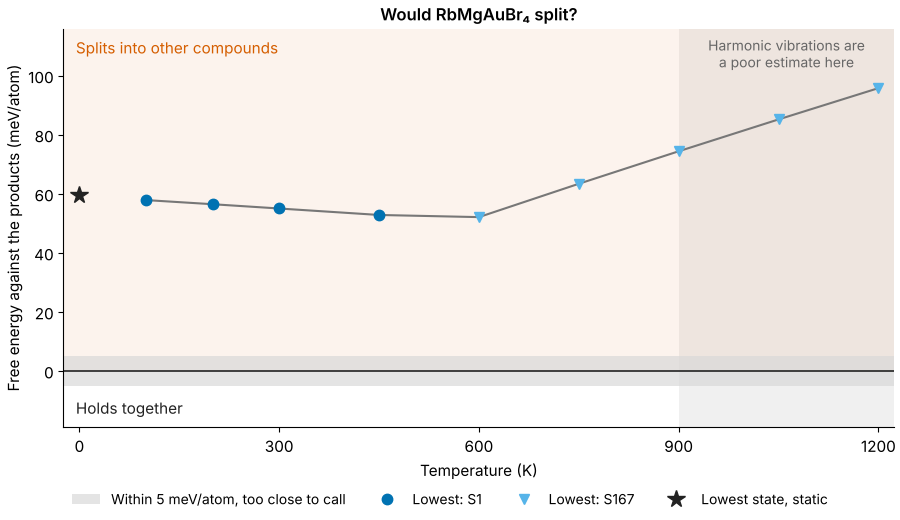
The free energy of the lowest polymorph against the lowest products at each temperature, in the learned potential with harmonic vibrations on both sides. It lies at +55.0 meV/atom at 300 K and +74.4 at 900 K. S167 owes much to soft modes, where the harmonic estimate is poor. The products are Au, MgBr2, RbAuBr4 and RbMgBr3 at 300 K, and Au, RbMgBr3 and Br2 gas at 900 K. They form no solid solutions, and nothing is allowed to melt.
